# Compression and biaxial strain: Os5Pd3, polymorph S1

Os5Pd3 is treated as an alloy, with no charges.

## Compression and biaxial strain of Os5Pd3, polymorph S1

The elastic constants hold for small strains. These calculations go further, to see how the crystal stiffens under pressure, which of its bonds give way, and what it would cost to hold it to a substrate.

### The set-up

The settings and the unstrained structure are those of the elastic constants: VASP with plane waves up to 600 eV and r²SCAN+rVV10, in a cell of 16 atoms with a 17×17×2 k-mesh. In this calculation the cell at rest has no gap, so every cell's levels are filled by linear tetrahedra, whether or not its distortion opens one. There is no spin polarisation or spin–orbit coupling. Normal stresses first have the finite basis's offset taken off, which the strained cells put at 1.145 GPa, with tension positive, times the unstrained volume over the cell's own. The unstrained cell keeps a stress of -0.015 -0.015 -0.049 0.000 0.000 0.000 GPa, with tension positive and in the order xx, yy, zz, yz, xz, xy. All pressures, stresses and energies here are counted from the unstrained cell's. A relaxation starts from a guess in the open learned potential PET-OMat, as far as that stays near the start, and DFT takes it to forces under 10 meV/Å, or 20 after eight points. One that doesn't get there may end by repeating its best geometry. For each point the listings have VASP's last cycle, its energy in eV and its stress, and then the largest force. The stress is in kbar, in the order xx, yy, zz, xy, yz, zx, and is positive in compression, so a tenth of the mean of the first three is a pressure in GPa. The unstrained cell's last point was:

```
DAV:  13    -0.664214789009E+03    0.31341E-06   -0.57419E-07 30490   0.648E-03
   1 F= -.66421479E+03 E0= -.66421479E+03  d E =0.000000E+00
  in kB     -11.30447   -11.30447   -10.96055     0.00000     0.00000    -0.00000
```

### Under pressure

At each pressure the cell and the atoms relax to the least enthalpy, E + PV. The cell keeps its atoms and whatever symmetry it has, so a transition that needs a larger or less symmetric one would not show. Space groups are those found within 0.01 Å.

At a target of -1.50 GPa the points were:

```
point 1
DAV:  74    -0.664209568561E+03   -0.28059E-05   -0.47497E-05 57470   0.235E-02
   1 F= -.66420957E+03 E0= -.66420957E+03  d E =0.000000E+00
  in kB     -26.25757   -26.25757   -24.68985     0.00000    -0.00000    -0.00000
  largest force 22.9 meV/Å
point 2
DAV:  23    -0.664208771371E+03   -0.93052E-07   -0.24272E-06 31430   0.106E-02
   1 F= -.66420877E+03 E0= -.66420877E+03  d E =0.000000E+00
  in kB     -26.69477   -26.69477   -26.84602    -0.00000     0.00000     0.00000
  largest force 15.9 meV/Å
point 3
DAV:  20    -0.664209322431E+03    0.46370E-06   -0.15673E-06 30500   0.106E-02
   1 F= -.66420932E+03 E0= -.66420932E+03  d E =0.000000E+00
  in kB     -26.29949   -26.29949   -26.28560    -0.00000    -0.00000    -0.00000
  largest force 9.3 meV/Å
```

The last point's cell, positions and forces are:

```
  volume of cell :      228.87
      direct lattice vectors                 reciprocal lattice vectors
    -2.741302797  0.000000029 -0.000000003    -0.364790058 -0.210611633  0.018956497
     1.370651374 -2.374037876 -0.000000001    -0.000000004 -0.421223274  0.009478248
     1.370651374  0.791345906 35.168240849    -0.000000000 -0.000000000  0.028434746

 POSITION                                       TOTAL-FORCE (eV/Angst)
 -----------------------------------------------------------------------------------
     -0.00000     -0.00000     25.25232        -0.000000     -0.000000      0.007484
      1.37065     -0.79135     20.68488        -0.000000     -0.000000      0.007075
     -0.00000     -1.58269     22.97992        -0.000000     -0.000000      0.004177
      1.37065     -0.79135     27.52298         0.000000      0.000000     -0.002428
     -0.00000     -1.58269     29.81292         0.000000      0.000000     -0.009306
      1.37065     -0.79135     32.10874         0.000000      0.000000     -0.003323
     -1.37065     -0.79135      7.73703        -0.000000     -0.000000      0.000262
     -0.00000     -1.58269      1.25664         0.000000      0.000000     -0.000014
     -1.37065     -0.79135      3.41329        -0.000000     -0.000000      0.000478
     -0.00000     -1.58269      5.58192        -0.000000     -0.000000      0.000546
     -1.37065     -0.79135     16.36493         0.000000      0.000000     -0.001921
     -0.00000     -1.58269      9.88385        -0.000000     -0.000000      0.000761
     -1.37065     -0.79135     12.03628         0.000000      0.000000     -0.000710
     -0.00000     -1.58269     14.20844         0.000000      0.000000     -0.000505
     -0.00000     -1.58269     18.46009         0.000000      0.000000     -0.000045
     -0.00000     -0.00000     34.32522         0.000000      0.000000     -0.002532
 -----------------------------------------------------------------------------------
    total drift:                               -0.000070      0.000084     -0.000533
```

At a target of 1.50 GPa the points were:

```
point 1
DAV:  40    -0.664209845675E+03    0.64195E-06   -0.17211E-05 37280   0.312E-02
   1 F= -.66420985E+03 E0= -.66420985E+03  d E =0.000000E+00
  in kB       4.04441     4.04441     3.83910     0.00000     0.00000     0.00000
  largest force 9.8 meV/Å
```

The last point's cell, positions and forces are:

```
  volume of cell :      226.63
      direct lattice vectors                 reciprocal lattice vectors
    -2.733361660  0.000000029 -0.000000003    -0.365849869 -0.211223515  0.019033432
     1.366680805 -2.367160649  0.000000000    -0.000000004 -0.422447039  0.009516716
     1.366680805  0.789053514 35.026086602    -0.000000000 -0.000000000  0.028550149

 POSITION                                       TOTAL-FORCE (eV/Angst)
 -----------------------------------------------------------------------------------
     -0.00000     -0.00000     25.15604         0.000000      0.000000     -0.000218
      1.36668     -0.78905     20.62396        -0.000000     -0.000000      0.002212
     -0.00000     -1.57811     22.90156        -0.000000     -0.000000      0.001697
      1.36668     -0.78905     27.40704         0.000000      0.000000     -0.000665
     -0.00000     -1.57811     29.67736         0.000000      0.000000     -0.001761
      1.36668     -0.78905     31.95588         0.000000      0.000000     -0.001401
     -1.36668     -0.78905      7.70331        -0.000000     -0.000000      0.000454
     -0.00000     -1.57811      1.23473         0.000000      0.000000     -0.005084
     -1.36668     -0.78905      3.38753        -0.000000     -0.000000      0.000351
     -0.00000     -1.57811      5.55203         0.000000      0.000000     -0.000653
     -1.36668     -0.78905     16.31543        -0.000000     -0.000000      0.005273
     -0.00000     -1.57811      9.84650         0.000000      0.000000     -0.000104
     -1.36668     -0.78905     11.99505        -0.000000     -0.000000      0.000510
     -0.00000     -1.57811     14.16295         0.000000      0.000000     -0.001301
     -0.00000     -1.57811     18.40850         0.000000      0.000000     -0.009087
     -0.00000     -0.00000     34.16320        -0.000000     -0.000000      0.009778
 -----------------------------------------------------------------------------------
    total drift:                                0.000001      0.000001      0.001704
```

At a target of 3.00 GPa the points were:

```
point 1
DAV:  39    -0.664195416078E+03    0.20649E-05   -0.25225E-05 29680   0.292E-02
   1 F= -.66419542E+03 E0= -.66419542E+03  d E =0.000000E+00
  in kB      17.57000    17.57000    17.28925    -0.00000     0.00000     0.00000
  largest force 16.5 meV/Å
point 2
DAV:  18    -0.664193802681E+03   -0.10721E-06   -0.25520E-06 32480   0.131E-02
   1 F= -.66419380E+03 E0= -.66419380E+03  d E =0.000000E+00
  in kB      20.16313    20.16313    19.93348     0.00000     0.00000     0.00000
  largest force 3.9 meV/Å
point 3
DAV:  16    -0.664194688163E+03    0.22889E-06   -0.46986E-06 32630   0.169E-02
   1 F= -.66419469E+03 E0= -.66419469E+03  d E =0.000000E+00
  in kB      19.60663    19.60663    19.93617    -0.00000    -0.00000    -0.00000
  largest force 3.4 meV/Å
point 4
DAV:  21    -0.664198208280E+03    0.55831E-06   -0.37877E-06 34150   0.132E-02
   1 F= -.66419821E+03 E0= -.66419821E+03  d E =0.000000E+00
  in kB      16.23331    16.23331    17.49945    -0.00000    -0.00000    -0.00000
  largest force 12.3 meV/Å
point 5
DAV:  19    -0.664196057987E+03    0.63011E-06   -0.53192E-06 33580   0.138E-02
   1 F= -.66419606E+03 E0= -.66419606E+03  d E =0.000000E+00
  in kB      18.12555    18.12555    18.69305    -0.00000    -0.00000    -0.00000
  largest force 6.3 meV/Å
```

The last point's cell, positions and forces are:

```
  volume of cell :      225.62
      direct lattice vectors                 reciprocal lattice vectors
    -2.729761261  0.000000029 -0.000000003    -0.366332404 -0.211502107  0.019068237
     1.364880605 -2.364042613 -0.000000001    -0.000000004 -0.423004222  0.009534118
     1.364880605  0.788014152 34.962154334    -0.000000000 -0.000000000  0.028602356

 POSITION                                       TOTAL-FORCE (eV/Angst)
 -----------------------------------------------------------------------------------
     -0.00000     -0.00000     25.11061        -0.000000     -0.000000      0.006264
      1.36488     -0.78801     20.59477        -0.000000     -0.000000      0.002803
     -0.00000     -1.57603     22.86418        -0.000000     -0.000000      0.004436
      1.36488     -0.78801     27.35467         0.000000      0.000000     -0.002044
     -0.00000     -1.57603     29.61735         0.000000      0.000000     -0.001277
      1.36488     -0.78801     31.88872         0.000000      0.000000     -0.002070
     -1.36488     -0.78801      7.68883         0.000000      0.000000     -0.000872
     -0.00000     -1.57603      1.22653         0.000000      0.000000     -0.001776
     -1.36488     -0.78801      3.37730         0.000000      0.000000     -0.001070
     -0.00000     -1.57603      5.53947         0.000000      0.000000     -0.001451
     -1.36488     -0.78801     16.29216         0.000000      0.000000     -0.000544
     -0.00000     -1.57603      9.83004         0.000000      0.000000     -0.000294
     -1.36488     -0.78801     11.97654         0.000000      0.000000     -0.000619
     -0.00000     -1.57603     14.14186         0.000000      0.000000     -0.000869
     -0.00000     -1.57603     18.38348        -0.000000     -0.000000      0.000733
     -0.00000     -0.00000     34.09257         0.000000      0.000000     -0.001349
 -----------------------------------------------------------------------------------
    total drift:                                0.000241     -0.000171      0.003180
```

At a target of 5.00 GPa the points were:

```
point 1
DAV:  41    -0.664162146129E+03    0.34858E-05   -0.18816E-05 45480   0.208E-02
   1 F= -.66416215E+03 E0= -.66416215E+03  d E =0.000000E+00
  in kB      38.47178    38.47178    37.22405     0.00000     0.00000     0.00000
  largest force 25.3 meV/Å
point 2
DAV:  41    -0.664162146128E+03    0.34882E-05   -0.18816E-05 45480   0.208E-02
   1 F= -.66416215E+03 E0= -.66416215E+03  d E =0.000000E+00
  in kB      38.47178    38.47178    37.22406    -0.00000     0.00000     0.00000
  largest force 25.3 meV/Å
point 3
DAV:  19    -0.664161159283E+03   -0.11716E-06   -0.25228E-06 35080   0.122E-02
   1 F= -.66416116E+03 E0= -.66416116E+03  d E =0.000000E+00
  in kB      39.10947    39.10947    39.39753     0.00000    -0.00000     0.00000
  largest force 8.1 meV/Å
point 4
DAV:  16    -0.664161999738E+03    0.47563E-06   -0.19486E-06 29420   0.116E-02
   1 F= -.66416200E+03 E0= -.66416200E+03  d E =0.000000E+00
  in kB      38.46521    38.46521    39.02903     0.00000    -0.00000     0.00000
  largest force 4.8 meV/Å
```

The last point's cell, positions and forces are:

```
  volume of cell :      224.25
      direct lattice vectors                 reciprocal lattice vectors
    -2.724724529 -0.000000000 -0.000000000    -0.367009578 -0.211893079  0.019114365
     1.362362265 -2.359680661 -0.000000002     0.000000000 -0.423786157  0.009557182
     1.362362265  0.786560187 34.877781493     0.000000000 -0.000000000  0.028671548

 POSITION                                       TOTAL-FORCE (eV/Angst)
 -----------------------------------------------------------------------------------
      0.00000     -0.00000     25.05334        -0.000000      0.000000     -0.002134
      1.36236     -0.78656     20.55761        -0.000000     -0.000000      0.003333
     -0.00000     -1.57312     22.81717        -0.000000      0.000000     -0.003724
      1.36236     -0.78656     27.28667         0.000000     -0.000000      0.004837
      0.00000     -1.57312     29.53831         0.000000     -0.000000      0.003891
      1.36236     -0.78656     31.79951         0.000000      0.000000     -0.001775
     -1.36236     -0.78656      7.66849         0.000000      0.000000     -0.000853
     -0.00000     -1.57312      1.21413         0.000000     -0.000000      0.001812
     -1.36236     -0.78656      3.36233         0.000000      0.000000     -0.000745
      0.00000     -1.57312      5.52171        -0.000000      0.000000     -0.001698
     -1.36236     -0.78656     16.26205         0.000000      0.000000     -0.001033
      0.00000     -1.57312      9.80728        -0.000000      0.000000     -0.001129
     -1.36236     -0.78656     11.95138        -0.000000      0.000000     -0.001151
      0.00000     -1.57312     14.11401         0.000000     -0.000000      0.000372
     -0.00000     -1.57312     18.35176         0.000000     -0.000000      0.002166
      0.00000     -0.00000     33.99770         0.000000      0.000000     -0.002168
 -----------------------------------------------------------------------------------
    total drift:                               -0.000021     -0.000013      0.003027
```

At a target of 10.00 GPa the points were:

```
point 1
DAV:  37    -0.664017267769E+03    0.38298E-05   -0.33442E-05 46030   0.370E-02
   1 F= -.66401727E+03 E0= -.66401727E+03  d E =0.000000E+00
  in kB      87.18912    87.18912    84.81787    -0.00000     0.00000    -0.00000
  largest force 42.5 meV/Å
point 2
DAV:  21    -0.664009709261E+03    0.33549E-06   -0.19074E-06 30070   0.108E-02
   1 F= -.66400971E+03 E0= -.66400971E+03  d E =0.000000E+00
  in kB      89.90915    89.90915    90.19642     0.00000    -0.00000    -0.00000
  largest force 12.3 meV/Å
point 3
DAV:  18    -0.664013921027E+03   -0.18677E-07   -0.38851E-06 30770   0.111E-02
   1 F= -.66401392E+03 E0= -.66401392E+03  d E =0.000000E+00
  in kB      88.80083    88.80083    89.60035     0.00000    -0.00000    -0.00000
  largest force 4.7 meV/Å
point 4
DAV:  17    -0.664016576273E+03    0.16419E-06   -0.17307E-06 30170   0.109E-02
   1 F= -.66401658E+03 E0= -.66401658E+03  d E =0.000000E+00
  in kB      88.35015    88.35015    88.57838     0.00000    -0.00000     0.00000
  largest force 2.4 meV/Å
```

The last point's cell, positions and forces are:

```
  volume of cell :      221.12
      direct lattice vectors                 reciprocal lattice vectors
    -2.712867330 -0.000000000 -0.000000000    -0.368613676 -0.212819205  0.019216233
     1.356433665 -2.349412025 -0.000000002     0.000000000 -0.425638411  0.009608116
     1.356433665  0.783137308 34.692889926     0.000000000 -0.000000000  0.028824350

 POSITION                                       TOTAL-FORCE (eV/Angst)
 -----------------------------------------------------------------------------------
     -0.00000     -0.00000     24.92469        -0.000000     -0.000000      0.001221
      1.35643     -0.78314     20.47313        -0.000000     -0.000000      0.001002
      0.00000     -1.56627     22.71004        -0.000000     -0.000000      0.000015
      1.35643     -0.78314     27.13742        -0.000000     -0.000000      0.001416
     -0.00000     -1.56627     29.36698         0.000000      0.000000     -0.000929
      1.35643     -0.78314     31.60586        -0.000000     -0.000000      0.000318
     -1.35643     -0.78314      7.62524         0.000000     -0.000000      0.002452
      0.00000     -1.56627      1.18928         0.000000     -0.000000      0.001090
     -1.35643     -0.78314      3.33133         0.000000      0.000000     -0.000156
      0.00000     -1.56627      5.48424         0.000000     -0.000000      0.000044
     -1.35643     -0.78314     16.19456         0.000000      0.000000     -0.001825
     -0.00000     -1.56627      9.75850        -0.000000     -0.000000      0.000081
     -1.35643     -0.78314     11.89680         0.000000      0.000000     -0.002380
     -0.00000     -1.56627     14.05277         0.000000      0.000000     -0.001340
      0.00000     -1.56627     18.28020         0.000000      0.000000     -0.001058
      0.00000     -0.00000     33.79178         0.000000     -0.000000      0.000049
 -----------------------------------------------------------------------------------
    total drift:                               -0.000131     -0.000006     -0.001717
```

Together, the points are:

| pressure (GPa) | volume (Å³/atom) | energy (meV/atom) | a, b, c (Å) | space group | Os–Os (Å) | Os–Pd (Å) | Pd–Pd (Å) |
| --- | --- | --- | --- | --- | --- | --- | --- |
| -1.516 | 14.305 | 0.34 | 2.7413, 2.7413, 105.5047 | R3m | 2.7054 | 2.7269 | 2.7586 |
| 0.000 | 14.232 | 0.00 | 2.7374, 2.7374, 105.2719 | R3m | 2.7020 | 2.7220 | 2.7520 |
| 1.522 | 14.164 | 0.31 | 2.7334, 2.7334, 105.0783 | R3m | 2.6986 | 2.7167 | 2.7462 |
| 2.961 | 14.101 | 1.17 | 2.7298, 2.7298, 104.8865 | R3m | 2.6954 | 2.7124 | 2.7409 |
| 5.002 | 14.015 | 3.30 | 2.7247, 2.7247, 104.6333 | R3m | 2.6910 | 2.7062 | 2.7335 |
| 9.996 | 13.820 | 12.39 | 2.7129, 2.7129, 104.0787 | R3m | 2.6807 | 2.6920 | 2.7171 |

By 10.00 GPa the crystal's lengths have changed by -0.97% on average, and its mean bond lengths by -0.79% for Os–Os, -1.10% for Os–Pd and -1.27% for Pd–Pd. The columns of bonds follow the same pairs of atoms at every pressure, those that at rest are within 1.2 times an atom's nearest distance and under 1 Å longer than the sum of the covalent radii.

The Birch–Murnaghan equation of third order is P = (3K/2)(x⁷ − x⁵)[1 + (3/4)(K′ − 4)(x² − 1)], with x = (V₀/V)^(1/3). With V₀ held at 14.232 Å³/atom, a fit to 6 points gives K = 310.1 ± 1.9 GPa and K′ = 6.34 ± 0.49, where the error bars are the standard errors of the fit. It returns the pressures -1.549 0.000 1.503 2.950 4.996 10.000 GPa, and misses none by more than 0.033. The same equation fitted to the energies, with V₀ free, gives V₀ = 14.232 Å³/atom, K = 307.3 GPa and K′ = 7.17. A single crystal under pressure has the same stress everywhere, so K should equal Reuss's bound from the elastic tensor, which is 314.0 GPa.

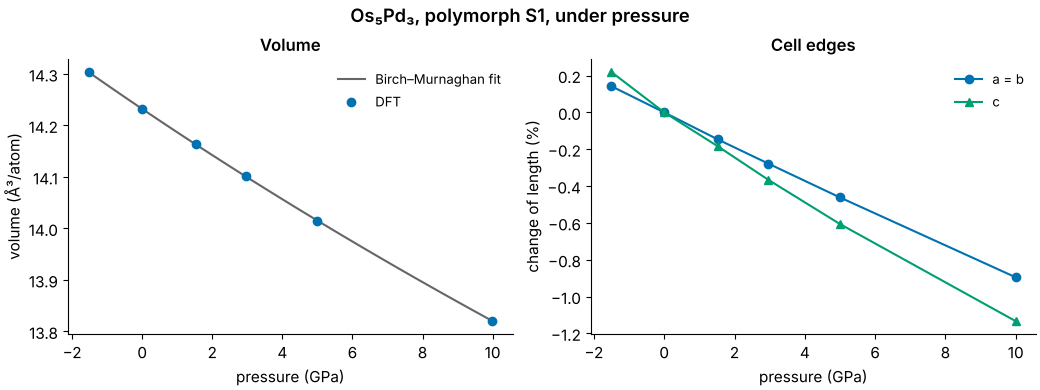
The volume of polymorph S1 against pressure (left), and the change in its cell's edges (right). That is the conventional R3m cell of these runs, whose a, b and c at rest are 2.74, 2.74 and 105.27 Å. At 10.00 GPa the volume is 2.9% smaller than at rest.

### As a strained film

The (0 0 1) planes are the lattice's most widely spaced, with the normal (0.00, 0.00, 1.00), and are the one orientation tried for a film. That plane is stretched or squeezed equally in all directions, as a substrate would hold it, with a positive misfit for a stretch, while the atoms, the thickness and the tilt of the cell's third axis relax. The cell is bulk crystal, with no surface or interface.

At a misfit of -3.0% the points were:

```
point 1
DAV:  39    -0.663223586421E+03    0.26537E-05   -0.22212E-05 44870   0.268E-02
   1 F= -.66322359E+03 E0= -.66322359E+03  d E =0.000000E+00
  in kB     234.71354   234.71354   -20.09427    -0.00000     0.00000     0.00000
  largest force 68.2 meV/Å
point 2
DAV:  23    -0.663224528157E+03    0.11564E-06   -0.15438E-06 29640   0.762E-03
   1 F= -.66322453E+03 E0= -.66322453E+03  d E =0.000000E+00
  in kB     238.02807   238.02807   -10.62339    -0.00000     0.00000     0.00000
  largest force 7.8 meV/Å
point 3
DAV:  18    -0.663224562736E+03    0.32654E-07   -0.17309E-06 31210   0.114E-02
   1 F= -.66322456E+03 E0= -.66322456E+03  d E =0.000000E+00
  in kB     237.99928   237.99928   -11.30315    -0.00000     0.00000     0.00000
  largest force 4.6 meV/Å
```

The last point's cell, positions and forces are:

```
  volume of cell :      218.69
      direct lattice vectors                 reciprocal lattice vectors
    -2.655253667  0.000000029 -0.000000002    -0.376611854 -0.217436950  0.018613469
     1.327626808 -2.299517143  0.000000001    -0.000000005 -0.434873908  0.009306735
     1.327626808  0.766505695 35.816356616    -0.000000000 -0.000000000  0.027920204

 POSITION                                       TOTAL-FORCE (eV/Angst)
 -----------------------------------------------------------------------------------
     -0.00000     -0.00000     25.71483         0.000000     -0.000000     -0.000788
      1.32763     -0.76651     21.04250        -0.000000      0.000000      0.004596
     -0.00000     -1.53301     23.38643         0.000000     -0.000000     -0.000181
      1.32763     -0.76651     28.03920         0.000000     -0.000000     -0.001194
     -0.00000     -1.53301     30.38217        -0.000000      0.000000      0.000107
      1.32763     -0.76651     32.72348         0.000000     -0.000000     -0.000366
     -1.32763     -0.76651      7.88302        -0.000000      0.000000      0.000360
     -0.00000     -1.53301      1.30521         0.000000     -0.000000     -0.000327
     -1.32763     -0.76651      3.49209        -0.000000      0.000000      0.000209
     -0.00000     -1.53301      5.69595         0.000000     -0.000000     -0.001134
     -1.32763     -0.76651     16.63920         0.000000     -0.000000     -0.001694
     -0.00000     -1.53301     10.06084        -0.000000      0.000000      0.000356
     -1.32763     -0.76651     12.24567         0.000000     -0.000000     -0.001162
     -0.00000     -1.53301     14.45309        -0.000000      0.000000      0.000232
     -0.00000     -1.53301     18.76747        -0.000000      0.000000      0.002007
     -0.00000      0.00000     34.98845         0.000000     -0.000000     -0.001022
 -----------------------------------------------------------------------------------
    total drift:                               -0.000223      0.000049      0.003072
```

At a misfit of -1.5% the points were:

```
point 1
DAV:  39    -0.663983175473E+03    0.39898E-05   -0.26422E-05 48140   0.255E-02
   1 F= -.66398318E+03 E0= -.66398318E+03  d E =0.000000E+00
  in kB     100.52398   100.52398   -15.58791     0.00000     0.00000     0.00000
  largest force 44.0 meV/Å
point 2
DAV:  20    -0.663983484241E+03    0.68714E-07   -0.23977E-06 34100   0.140E-02
   1 F= -.66398348E+03 E0= -.66398348E+03  d E =0.000000E+00
  in kB     102.24854   102.24854   -10.40123     0.00000     0.00000     0.00000
  largest force 12.3 meV/Å
point 3
DAV:  17    -0.663983478347E+03    0.32772E-06   -0.16561E-06 29600   0.120E-02
   1 F= -.66398348E+03 E0= -.66398348E+03  d E =0.000000E+00
  in kB     102.03557   102.03557   -10.90985     0.00000     0.00000     0.00000
  largest force 5.5 meV/Å
```

The last point's cell, positions and forces are:

```
  volume of cell :      223.20
      direct lattice vectors                 reciprocal lattice vectors
    -2.696314311  0.000000029 -0.000000003    -0.370876645 -0.214125726  0.018805759
     1.348157131 -2.335076705 -0.000000002    -0.000000005 -0.428251459  0.009402879
     1.348157131  0.778358832 35.450131830    -0.000000000 -0.000000000  0.028208640

 POSITION                                       TOTAL-FORCE (eV/Angst)
 -----------------------------------------------------------------------------------
     -0.00000     -0.00000     25.45553         0.000000      0.000000     -0.005536
      1.34816     -0.77836     20.84468        -0.000000     -0.000000      0.003712
     -0.00000     -1.55672     23.15959         0.000000      0.000000     -0.005293
      1.34816     -0.77836     27.74696        -0.000000     -0.000000      0.003828
     -0.00000     -1.55672     30.05800        -0.000000     -0.000000      0.004767
      1.34816     -0.77836     32.37164         0.000000      0.000000     -0.000321
     -1.34816     -0.77836      7.80002        -0.000000     -0.000000      0.000217
     -0.00000     -1.55672      1.27514        -0.000000     -0.000000      0.000305
     -1.34816     -0.77836      3.44601         0.000000      0.000000     -0.000696
     -0.00000     -1.55672      5.63040         0.000000      0.000000     -0.000534
     -1.34816     -0.77836     16.48648         0.000000      0.000000     -0.000922
     -0.00000     -1.55672      9.96124         0.000000      0.000000     -0.000561
     -1.34816     -0.77836     12.12818         0.000000      0.000000     -0.000916
     -0.00000     -1.55672     14.31610         0.000000      0.000000     -0.001007
     -0.00000     -1.55672     18.59733        -0.000000     -0.000000      0.002518
     -0.00000     -0.00000     34.60954        -0.000000     -0.000000      0.000439
 -----------------------------------------------------------------------------------
    total drift:                               -0.000113      0.000116     -0.000053
```

At a misfit of +1.5% the points were:

```
point 1
DAV:  59    -0.664009686651E+03   -0.12227E-05   -0.15481E-06 29240   0.898E-03
   1 F= -.66400969E+03 E0= -.66400969E+03  d E =0.000000E+00
  in kB     -91.89787   -91.89787     3.38069     0.00000    -0.00000    -0.00000
  largest force 41.1 meV/Å
point 2
DAV:  24    -0.664007364390E+03    0.44602E-06   -0.18813E-06 31160   0.107E-02
   1 F= -.66400736E+03 E0= -.66400736E+03  d E =0.000000E+00
  in kB    -107.18560  -107.18560   -21.86151     0.00000    -0.00000    -0.00000
  largest force 13.9 meV/Å
point 3
DAV:  21    -0.664008768910E+03    0.11125E-06   -0.44902E-06 33090   0.146E-02
   1 F= -.66400877E+03 E0= -.66400877E+03  d E =0.000000E+00
  in kB    -105.59280  -105.59280   -16.15648     0.00000    -0.00000    -0.00000
  largest force 5.6 meV/Å
point 4
DAV:  21    -0.664009382120E+03   -0.12557E-06   -0.13269E-06 30540   0.832E-03
   1 F= -.66400938E+03 E0= -.66400938E+03  d E =0.000000E+00
  in kB    -103.42827  -103.42827    -9.88631     0.00000    -0.00000    -0.00000
  largest force 5.4 meV/Å
point 5
DAV:  19    -0.664009400725E+03    0.45293E-06   -0.19182E-06 29190   0.915E-03
   1 F= -.66400940E+03 E0= -.66400940E+03  d E =0.000000E+00
  in kB    -103.71230  -103.71230   -10.64985     0.00000    -0.00000    -0.00000
  largest force 3.4 meV/Å
```

The last point's cell, positions and forces are:

```
  volume of cell :      232.19
      direct lattice vectors                 reciprocal lattice vectors
    -2.778435543  0.000000029 -0.000000003    -0.359914776 -0.207796888  0.019195312
     1.389217746 -2.406195777 -0.000000001    -0.000000004 -0.415593783  0.009597656
     1.389217746  0.802065207 34.730701847    -0.000000000 -0.000000000  0.028792968

 POSITION                                       TOTAL-FORCE (eV/Angst)
 -----------------------------------------------------------------------------------
     -0.00000     -0.00000     24.94624         0.000000      0.000000     -0.001157
      1.38922     -0.80207     20.45794         0.000000      0.000000     -0.001332
     -0.00000     -1.60413     22.71655         0.000000      0.000000     -0.000647
      1.38922     -0.80207     27.17380         0.000000      0.000000     -0.001252
     -0.00000     -1.60413     29.41748         0.000000      0.000000     -0.000240
      1.38922     -0.80207     31.67824        -0.000000     -0.000000      0.003394
     -1.38922     -0.80207      7.63689         0.000000      0.000000     -0.000663
     -0.00000     -1.60413      1.21379        -0.000000     -0.000000      0.000054
     -1.38922     -0.80207      3.35182        -0.000000     -0.000000      0.001082
     -0.00000     -1.60413      5.50053         0.000000      0.000000     -0.000213
     -1.38922     -0.80207     16.18851         0.000000      0.000000     -0.000745
     -0.00000     -1.60413      9.76517         0.000000      0.000000     -0.000946
     -1.38922     -0.80207     11.89893         0.000000      0.000000     -0.000634
     -0.00000     -1.60413     14.05062        -0.000000     -0.000000      0.000325
     -0.00000     -1.60413     18.26494        -0.000000     -0.000000      0.000782
     -0.00000     -0.00000     33.86415        -0.000000     -0.000000      0.002193
 -----------------------------------------------------------------------------------
    total drift:                                0.000021      0.000013     -0.002309
```

At a misfit of +3.0% the points were:

```
point 1
DAV: 100    -0.663439930770E+03    0.14145E-05   -0.15531E-05 40270   0.214E-02
   1 F= -.66343993E+03 E0= -.66343993E+03  d E =0.000000E+00
  in kB    -174.95561  -174.95561    -1.27174    -0.00000    -0.00000    -0.00000
  largest force 57.0 meV/Å
point 2
DAV:  83    -0.663440139796E+03    0.15540E-05   -0.11611E-05 39370   0.180E-02
   1 F= -.66344014E+03 E0= -.66344014E+03  d E =0.000000E+00
  in kB    -169.37148  -169.37148     5.04932    -0.00000    -0.00000    -0.00000
  largest force 59.0 meV/Å
point 3
DAV:  25    -0.663440228938E+03    0.14291E-06   -0.77022E-07 29250   0.635E-03
   1 F= -.66344023E+03 E0= -.66344023E+03  d E =0.000000E+00
  in kB    -181.35665  -181.35665   -18.65255     0.00000    -0.00000    -0.00000
  largest force 67.0 meV/Å
point 4
DAV:  19    -0.663441166769E+03   -0.71226E-06   -0.34093E-06 33480   0.155E-02
   1 F= -.66344117E+03 E0= -.66344117E+03  d E =0.000000E+00
  in kB    -179.81637  -179.81637   -13.55167    -0.00000    -0.00000    -0.00000
  largest force 20.0 meV/Å
point 5
DAV:  17    -0.663441320194E+03   -0.15590E-06   -0.38690E-06 38190   0.140E-02
   1 F= -.66344132E+03 E0= -.66344132E+03  d E =0.000000E+00
  in kB    -178.67770  -178.67770   -10.31786     0.00000    -0.00000    -0.00000
  largest force 3.6 meV/Å
```

The last point's cell, positions and forces are:

```
  volume of cell :      236.64
      direct lattice vectors                 reciprocal lattice vectors
    -2.819496130  0.000000029 -0.000000003    -0.354673303 -0.204770722  0.019395035
     1.409748040 -2.441755289  0.000000000    -0.000000004 -0.409541452  0.009697517
     1.409748040  0.813918394 34.373057771    -0.000000000 -0.000000000  0.029092553

 POSITION                                       TOTAL-FORCE (eV/Angst)
 -----------------------------------------------------------------------------------
     -0.00000     -0.00000     24.69440         0.000000      0.000000     -0.002984
      1.40975     -0.81392     20.26118         0.000000      0.000000     -0.001481
     -0.00000     -1.62784     22.49437         0.000000      0.000000     -0.003630
      1.40975     -0.81392     26.89113         0.000000      0.000000     -0.001205
     -0.00000     -1.62784     29.10201        -0.000000     -0.000000      0.001735
      1.40975     -0.81392     31.33747        -0.000000     -0.000000      0.003038
     -1.40975     -0.81392      7.55601         0.000000      0.000000     -0.000213
     -0.00000     -1.62784      1.18562        -0.000000     -0.000000      0.001463
     -1.40975     -0.81392      3.30645         0.000000      0.000000     -0.000043
     -0.00000     -1.62784      5.43714         0.000000      0.000000     -0.000967
     -1.40975     -0.81392     16.03726        -0.000000     -0.000000      0.001260
     -0.00000     -1.62784      9.66659        -0.000000     -0.000000      0.000613
     -1.40975     -0.81392     11.78301        -0.000000     -0.000000      0.000916
     -0.00000     -1.62784     13.91630         0.000000      0.000000     -0.000079
     -0.00000     -1.62784     18.09607        -0.000000     -0.000000      0.000531
     -0.00000     -0.00000     33.49659        -0.000000     -0.000000      0.001046
 -----------------------------------------------------------------------------------
    total drift:                                0.000648     -0.000244     -0.002376
```

The stress that the unstrained cell keeps does work on any strain, which would favour one sign. So the strain energy is the energy less V₀ σ₀:ε, where ε is the whole strain of the relaxed cell. Together, the points are:

| misfit (%) | energy (meV/atom) | strain energy (meV/atom) | from the elastic tensor (meV/atom) | mean tension in the plane (GPa) | strain along the normal (%) | space group |
| --- | --- | --- | --- | --- | --- | --- |
| -3.0 | 61.89 | 61.90 | 55.08 | -24.978 | 2.07 | R3m |
| -1.5 | 14.46 | 14.46 | 13.77 | -11.357 | 1.02 | R3m |
| 0.0 | 0.00 | 0.00 | 0.00 | 0.000 | 0.00 | R3m |
| 1.5 | 12.84 | 12.83 | 13.77 | 9.263 | -1.03 | R3m |
| 3.0 | 48.34 | 48.33 | 55.08 | 16.781 | -2.04 | R3m |

The elastic tensor gives this plane a biaxial modulus M of 689.0 GPa, an energy of M e² per volume, and a strain along the normal of -0.68 e. The strain energies depart from that as the response stops being linear.

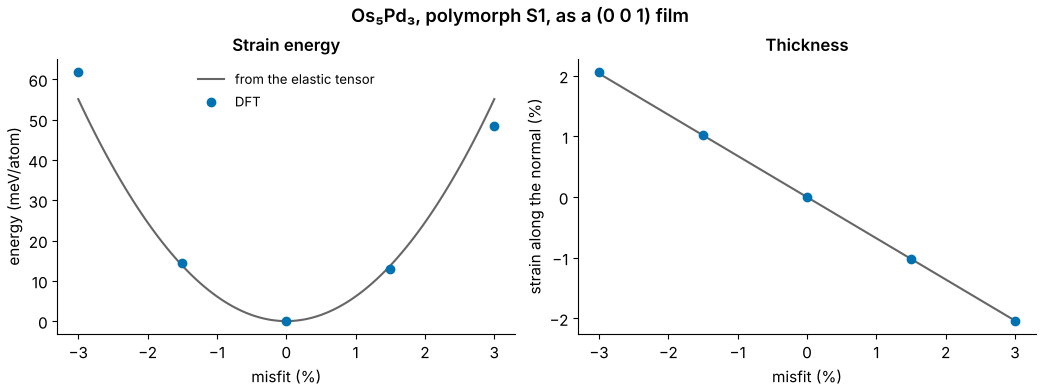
The strain energy of polymorph S1 when its (0 0 1) plane is stretched or squeezed equally in all directions (left), and its strain along the normal (right). The grey lines are what the elastic tensor predicts.

### How far to trust it

The error bars are those of the fits, and leave out the functional's error and the effect of temperature. These runs follow this polymorph alone, in its own cell and symmetry, so they would miss most transitions.
